# Bound pairs of defects: Cr2SnCl10, polymorph S2

The nominal charges in Cr2SnCl10 are Cr +3, Sn +4 and Cl -1.

Defects of opposite charge attract, and two antisites that undo each other can sit side by side. So the cheapest neutral exchanges or pairs of vacancies were put in one cell and relaxed, the first on its chosen site and the second on the nearest site of its kind. A vacancy near its own interstitial wasn't tried. Such a pair may heal, but where it doesn't it can be much cheaper than the two apart. Such a cell is neutral, but its dipole still meets its images. That is taken away as for two point charges, of the size that the two have when apart, in the static permittivity, and half of it joins the error bar, taken at their nominal charges if those are larger.

The supercell of 104 atoms, the settings of VASP's r²SCAN+rVV10+U, the formation energy and the crystal's chemical potentials are those of the native point defects. There the perfect cell's energy was −1015.3131 eV, and the band edges gave E_v = −0.346 eV and a gap of 3.20 eV.

## The Cr-on-Sn antisite with the Sn-on-Cr antisite

The two sites are 5.65 Å apart in the perfect crystal. VASP printed this energy after each step of the relaxation, in eV, and then these last iterations.

```
   1 F= -.10117678E+04 E0= -.10117678E+04  d E =-.193542E-32  mag=    48.0001
   1 F= -.10111514E+04 E0= -.10111502E+04  d E =-.101115E+04  mag=    44.0009
   2 F= -.10112591E+04 E0= -.10112591E+04  d E =-.101126E+04  mag=    44.0003
   1 F= -.10124696E+04 E0= -.10124696E+04  d E =-.543951E-05  mag=    47.9997
   1 F= -.10125097E+04 E0= -.10125097E+04  d E =-.100772E-52  mag=    48.0002
   1 F= -.10125544E+04 E0= -.10125544E+04  d E =-.137793E-16  mag=    48.0000
   1 F= -.10125675E+04 E0= -.10125675E+04  d E =-.161314E-16  mag=    48.0000
   1 F= -.10125541E+04 E0= -.10125541E+04  d E =-.209962E-32  mag=    48.0000
   1 F= -.10125724E+04 E0= -.10125724E+04  d E =-.182966E-12  mag=    48.0000
   1 F= -.10125225E+04 E0= -.10125225E+04  d E =-.219168E-28  mag=    47.9990
   1 F= -.10125780E+04 E0= -.10125780E+04  d E =-.281560E-24  mag=    48.0002

       N       E                     dE             d eps       ncg     rms          rms(c)
...
DAV:  15    -0.101257905769E+04   -0.10408E-02   -0.18149E-02  2544   0.240E-01    0.559E-01
DAV:  16    -0.101257878153E+04    0.27617E-03   -0.21182E-03  2184   0.931E-02    0.534E-01
DAV:  17    -0.101257828917E+04    0.49236E-03   -0.30998E-03  2288   0.112E-01    0.336E-01
DAV:  18    -0.101257811788E+04    0.17129E-03   -0.61836E-03  2352   0.172E-01    0.240E-01
DAV:  19    -0.101257809804E+04    0.19830E-04   -0.32592E-03  2224   0.103E-01    0.108E-01
DAV:  20    -0.101257804528E+04    0.52763E-04   -0.51912E-04  1344   0.534E-02
   1 F= -.10125780E+04 E0= -.10125780E+04  d E =-.281560E-24  mag=    48.0002

  free  energy   TOTEN  =     -1012.57804528 eV
  energy  without entropy=    -1012.57804528  energy(sigma->0) =    -1012.57804528
```

With the other k-point the same atoms gave this.

```
   1 F= -.10127277E+04 E0= -.10127277E+04  d E =-.674223E-19  mag=    48.0000
```

Among the native defects, the two relaxed states gave these values.

| State | E_defect − E_perfect (eV) | Far atoms' constant (V) | E_corr (eV) | E_f against the pure elements, at E_F = 0 (eV) |
|---|---|---|---|---|
| Cr-on-Sn antisite at −1 | 13.126 | 0.045 | 0.413 | 1.40 |
| Sn-on-Cr antisite at +1 | −10.583 | −0.008 | 0.376 | 1.93 |

The pair's cell lies −1012.5780 − (−1015.3131) = 2.735 eV from the perfect one, and its largest force ended at 0.051 eV/Å. The relaxation and the second sampling of k took 167 min of wall time on 16 CPU cores. Far apart the two are cheapest at charges −1 and +1, where they cost (13.126) + (0.413) + (−10.583) + (0.376) = 3.331 eV, counting each one's difference and its correction. Two such point charges attract by 0.697 eV among their images and by 0.593 eV alone, so +0.104 eV is added to the pair's cell. Their binding energy is 3.331 − (2.839) = 0.49 ± 0.12 eV, where a positive value means that they attract. The error bar covers the k-points, the corrections and the three relaxations, and leaves out strain between images and the functional. An exchange adds and removes nothing, so the pair costs 2.84 eV under any conditions.

At the undoped crystal's Fermi level at 600 K a lone defect can take another charge. In their lowest charges there, the two cost 2.02 eV when Cl-rich and 2.94 eV when Cl-poor, so against those the neutral pair is bound by −0.82 and 0.10 eV. A charged pair wasn't tried, and could bind more.

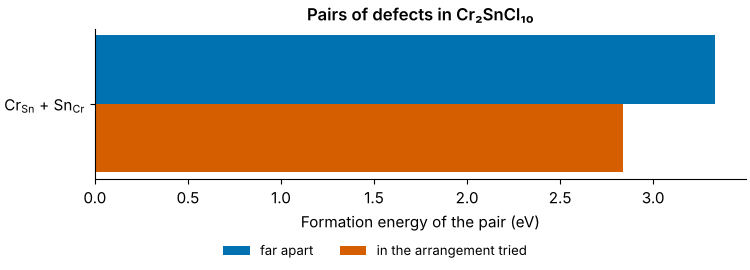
Each neutral pair's formation energy with its two defects far apart, and with the second on the nearest site of its kind to the first one's chosen site, which needn't be the closest pair in the crystal. The difference is their binding energy. A subscript is the site.

One arrangement of each pair was tried: the first defect on its chosen site, and the second on the nearest to that, which needn't be its own best. Another may bind more strongly.
